# The gap against temperature: Zr2Si3Se9O, polymorph S1

The nominal charges in Zr2Si3Se9O are Zr +4, Si +4, Se -2 and O -2.

## The gap against temperature of Zr2Si3Se9O in polymorph S1

Structure: S1 (Cm), 45 atoms

Atoms move even at 0 K, and that moves the band edges. The shift is found here by freezing the motion. In a supercell every phonon is given its root mean square amplitude at a temperature, with a random sign, and DFT gives the levels of that one arrangement. Each pattern of signs is calculated forward and reversed, which cancels every term that is odd in the displacements, and several patterns show how much is left of the cross terms between modes. The same signs serve at every temperature. Freezing the atoms is sound between levels that lie far more than a phonon's energy apart, and is rough for closer ones.

The levels are from VASP with r²SCAN+rVV10 at a cutoff of 500 eV. The density is summed at the one wave vector (¼, ¼, ¼) of the supercell, which can split degenerate levels a little, and the wave vectors of the band edges are added with no weight. The weighted point alone sets the Fermi level, so the occupations that VASP prints at the others mean nothing, and the edges are found by counting bands. Only differences from the same supercell at rest are used. A single edge's shift is measured from the cell's mean electrostatic potential, and only the gap's is free of that reference.

### The supercells and their phonons

A displaced supercell samples only the phonons whose waves fit it, so it should be wide in every direction. Among the multiples of the cell of its size, the roundest was taken, and a smaller one to show how much the size matters.

| Supercell | Atoms | Rows, in the cell's vectors | Lengths (Å) | Volume (Å³) |
| --- | --- | --- | --- | --- |
| Main | 90 | 2 0 0; 0 1 0; 0 0 1 | 7.17, 15.13, 21.73 | 2339 |
| Small | 45 | 1 0 0; 0 1 0; 0 0 1 | 3.58, 15.13, 21.73 | 1170 |

The phonons come from PET-MAD, a potential learned from r²SCAN, which is the one meant here unless another is named, by displacements of 0.02 Å at DFT's lattice. Its atoms were first relaxed, and moved by at most 0.092 Å. The modes are then laid on DFT's own positions. All of that took 122 s of wall time on 16 virtual x86-64 CPUs (AMD EPYC), loading included. The main supercell has 267 modes besides the translations, all real. Their frequencies in THz are:

```
0.36 0.55 0.60 0.64 0.75 0.78 0.91 0.98 1.05 1.11 1.13 1.15 1.19 1.22 1.26 1.28
1.33 1.51 1.76 1.84 1.91 1.93 1.97 1.99 2.01 2.03 2.06 2.10 2.10 2.12 2.14 2.20
2.26 2.27 2.28 2.37 2.49 2.52 2.56 2.60 2.61 2.65 2.67 2.72 2.72 2.74 2.74 2.75
2.77 2.78 2.80 2.81 2.81 2.83 2.84 2.85 2.85 2.86 2.87 2.90 2.92 2.93 2.95 2.99
3.06 3.08 3.09 3.11 3.20 3.21 3.22 3.25 3.26 3.27 3.28 3.33 3.33 3.39 3.49 3.49
3.50 3.50 3.52 3.52 3.66 3.70 3.73 3.75 3.75 3.76 3.77 3.82 3.83 3.87 3.87 3.91
3.92 3.93 3.98 4.07 4.09 4.11 4.13 4.15 4.16 4.19 4.20 4.22 4.23 4.25 4.32 4.34
4.35 4.38 4.38 4.40 4.42 4.54 4.54 4.55 4.58 4.58 4.66 4.74 4.79 4.80 4.82 4.84
4.86 4.94 4.94 5.00 5.02 5.02 5.02 5.03 5.04 5.05 5.06 5.07 5.16 5.18 5.19 5.20
5.20 5.21 5.32 5.49 5.50 5.50 5.52 5.53 5.57 5.64 5.66 5.70 5.82 5.89 5.97 5.99
6.01 6.04 6.11 6.13 6.16 6.17 6.19 6.19 6.23 6.28 6.32 6.34 6.35 6.41 6.43 6.45
6.49 6.59 6.62 6.65 6.79 6.83 6.85 6.86 6.89 7.03 7.11 7.19 7.22 7.35 7.38 7.42
7.44 7.48 7.53 7.60 7.64 7.65 7.70 7.72 7.78 8.39 8.45 8.51 8.56 8.59 8.67 8.69
8.73 8.76 8.95 8.96 9.08 10.30 10.42 10.48 10.51 10.54 10.56 10.87 10.90 11.05 11.74 11.79
11.80 11.88 11.90 11.91 12.08 12.09 12.15 12.30 12.31 12.36 12.41 12.42 12.46 12.51 12.54 12.61
13.03 13.04 13.06 13.45 13.49 13.51 13.89 13.93 14.02 14.45 14.60 14.71 14.84 14.90 14.93 19.42
19.43 19.56 19.92 19.93 20.05 29.42 29.89 30.12 30.84 31.22 31.46
```

A mode of angular frequency ω has the mean square amplitude σ² = (ħ/2ω) coth(ħω/2kT), in coordinates weighted by the square root of the mass. Summed over the modes, that gives each element's root mean square displacement along one axis, in pm:

| T (K) | O | Si | Se | Zr |
| --- | --- | --- | --- | --- |
| 0 | 6.9 | 5.1 | 4.6 | 3.9 |
| 75 | 9.1 | 7.1 | 6.9 | 5.6 |
| 150 | 11.8 | 9.2 | 9.2 | 7.5 |
| 300 | 16.1 | 12.7 | 12.9 | 10.4 |
| 600 | 22.5 | 17.7 | 18.1 | 14.7 |

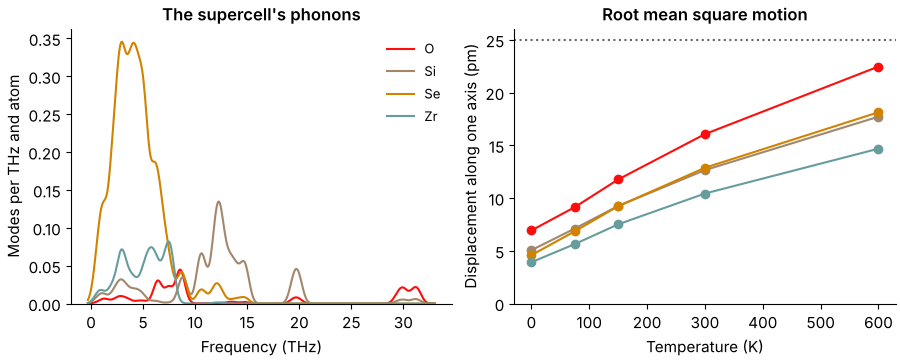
The phonons from which the supercell of 90 atoms is displaced, divided among the elements by their shares of each mode's kinetic energy (left), and each element's harmonic motion (right). Temperatures at which any element passes the dotted line aren't used.

Harmonic motion is taken as a guide only up to 25 pm, and the supercells are displaced as at 0, 300 and 600 K.

### The main supercell, of 90 atoms

At rest its 576 electrons fill 288 bands. VASP's settings, its cycles and its levels round the gap were:

```
ENCUT = 500
EDIFF = 2.7e-05
NBANDS = 369
ISMEAR = 0
SIGMA = 0.02
METAGGA = R2SCAN
LUSE_VDW = True
BPARAM = 11.95
CPARAM = 0.0093
ISYM = -1
```

```
       N       E                     dE             d eps       ncg     rms          rms(c)
DAV:   1    -0.135113548620E+04   -0.13511E+04   -0.25706E+01  1875   0.107E+01    0.808E+00
DAV:   2    -0.135026279404E+04    0.87269E+00   -0.18182E+00  1995   0.365E+00    0.498E+00
DAV:   3    -0.135028666933E+04   -0.23875E-01   -0.12627E+00  2085   0.193E+00    0.182E+00
DAV:   4    -0.135027401162E+04    0.12658E-01   -0.17911E-01  2175   0.113E+00    0.591E-01
DAV:   5    -0.135027520501E+04   -0.11934E-02   -0.44725E-02  2100   0.377E-01    0.224E-01
DAV:   6    -0.135027458602E+04    0.61899E-03   -0.50823E-03  2100   0.182E-01    0.111E-01
DAV:   7    -0.135027449304E+04    0.92978E-04   -0.30964E-03  2220   0.128E-01    0.699E-02
DAV:   8    -0.135027438474E+04    0.10830E-03   -0.63246E-04  2115   0.780E-02    0.294E-02
DAV:   9    -0.135027442338E+04   -0.38642E-04   -0.28480E-04  1890   0.275E-02    0.206E-02
DAV:  10    -0.135027443672E+04   -0.13336E-04   -0.36277E-05  1365   0.216E-02    0.797E-03
DAV:  11    -0.135027443007E+04    0.66448E-05   -0.36237E-05  1245   0.118E-02    0.367E-03
DAV:  12    -0.135027442091E+04    0.91636E-05   -0.96323E-06  1110   0.112E-02
   1 F= -.13502744E+04 E0= -.13502744E+04  d E =-.837720E-13
```

```
 k-point     2 :       0.0000   -0.5000    0.0000
  band No.  band energies     occupation
    283       2.0645      2.00000
    284       2.1198      2.00000
    285       2.2034      2.00000
    286       2.8865      0.00000
    287       2.9211      0.00000
    288       2.9676      0.00000
    289       3.5908      0.00000
    290       3.6595      0.00000
    291       3.7346      0.00000
    292       3.7620      0.00000
    293       3.8081      0.00000
    294       3.8198      0.00000
```

In the supercell's zone the valence edge lies at (0, −0.5, 0), and the conduction edge at (0, −0.5, 0). The gap at rest is 3.5908 − 2.9676 = 0.6232 eV, the energy is −1350.2744 eV, and the root mean square force 0.034 eV/Å.

Vibrations mix levels that are closer than a phonon's energy, which here reaches 130 meV. So each edge is followed as the mean of a group of levels, cut off at the widest spacing that starts within 100 meV of the edge and ends beyond 35 meV. That is the mean of 3 levels within 0.081 eV for the valence edge, at 2.9251 eV, and the mean of 2 levels within 0.069 eV for the conduction edge, at 3.6252 eV. Their separation at rest is 0.7001 eV, and its change is taken as the gap's shift.

#### Main supercell at 0 K

Pattern 1, forward: 12 cycles, energy −1348.4242 eV, root mean square force 0.537 eV/Å.

```
 k-point     2 :       0.0000   -0.5000    0.0000
  band No.  band energies     occupation
    283       2.0887      2.00000
    284       2.1418      2.00000
    285       2.2219      2.00000
    286       2.8580      0.00000
    287       2.9393      0.00000
    288       2.9887      0.00000
    289       3.5503      0.00000
    290       3.6292      0.00000
    291       3.7091      0.00000
    292       3.7482      0.00000
    293       3.8006      0.00000
    294       3.8384      0.00000
```

Pattern 1, reversed: 12 cycles, energy −1348.3463 eV, root mean square force 0.600 eV/Å.

```
 k-point     2 :       0.0000   -0.5000    0.0000
  band No.  band energies     occupation
    283       2.1015      2.00000
    284       2.1574      2.00000
    285       2.2171      2.00000
    286       2.9007      0.00000
    287       2.9205      0.00000
    288       2.9662      0.00000
    289       3.6188      0.00000
    290       3.6609      0.00000
    291       3.7350      0.00000
    292       3.7782      0.00000
    293       3.7989      0.00000
    294       3.8730      0.00000
```

Pattern 2, forward: 12 cycles, energy −1348.3458 eV, root mean square force 0.596 eV/Å.

```
 k-point     2 :       0.0000   -0.5000    0.0000
  band No.  band energies     occupation
    283       2.0829      2.00000
    284       2.1011      2.00000
    285       2.1978      2.00000
    286       2.8241      0.00000
    287       2.8553      0.00000
    288       2.9875      0.00000
    289       3.5697      0.00000
    290       3.6190      0.00000
    291       3.7014      0.00000
    292       3.7923      0.00000
    293       3.8005      0.00000
    294       3.8101      0.00000
```

Pattern 2, reversed: 12 cycles, energy −1348.3998 eV, root mean square force 0.563 eV/Å.

```
 k-point     2 :       0.0000   -0.5000    0.0000
  band No.  band energies     occupation
    283       2.1442      2.00000
    284       2.1757      2.00000
    285       2.2573      2.00000
    286       2.9168      0.00000
    287       2.9394      0.00000
    288       2.9852      0.00000
    289       3.6229      0.00000
    290       3.6702      0.00000
    291       3.7501      0.00000
    292       3.7955      0.00000
    293       3.8284      0.00000
    294       3.8433      0.00000
```

Pattern 3, forward: 12 cycles, energy −1348.3669 eV, root mean square force 0.541 eV/Å.

```
 k-point     2 :       0.0000   -0.5000    0.0000
  band No.  band energies     occupation
    283       2.1044      2.00000
    284       2.1822      2.00000
    285       2.2234      2.00000
    286       2.8703      0.00000
    287       2.9499      0.00000
    288       3.0111      0.00000
    289       3.5979      0.00000
    290       3.7204      0.00000
    291       3.7540      0.00000
    292       3.7933      0.00000
    293       3.8527      0.00000
    294       3.8930      0.00000
```

Pattern 3, reversed: 12 cycles, energy −1348.3793 eV, root mean square force 0.595 eV/Å.

```
 k-point     2 :       0.0000   -0.5000    0.0000
  band No.  band energies     occupation
    283       2.0828      2.00000
    284       2.1115      2.00000
    285       2.2293      2.00000
    286       2.8250      0.00000
    287       2.9006      0.00000
    288       2.9572      0.00000
    289       3.5194      0.00000
    290       3.6147      0.00000
    291       3.6984      0.00000
    292       3.7625      0.00000
    293       3.7755      0.00000
    294       3.7910      0.00000
```

| Pattern | Separation, forward (eV) | Reversed (eV) | Their mean (eV) | Less that at rest (meV) | Valence edge's shift (meV) | Conduction edge's shift (meV) |
| --- | --- | --- | --- | --- | --- | --- |
| 1 | 0.6611 | 0.7107 | 0.6859 | −14.2 | +3.8 | −10.4 |
| 2 | 0.7054 | 0.6994 | 0.7024 | +2.3 | −7.0 | −4.7 |
| 3 | 0.7154 | 0.6728 | 0.6941 | −6.0 | −6.0 | −12.0 |

The mean shift of the gap is −6.0 meV, with a standard error of 4.8 meV over the 3 patterns.

#### Main supercell at 300 K

Pattern 1, forward: 12 cycles, energy −1346.1258 eV, root mean square force 0.638 eV/Å.

```
 k-point     2 :       0.0000   -0.5000    0.0000
  band No.  band energies     occupation
    283       2.1150      2.00000
    284       2.1980      2.00000
    285       2.2903      2.00000
    286       2.8341      0.00000
    287       2.9375      0.00000
    288       3.0287      0.00000
    289       3.4944      0.00000
    290       3.6126      0.00000
    291       3.6917      0.00000
    292       3.7653      0.00000
    293       3.8322      0.00000
    294       3.8653      0.00000
```

Pattern 1, reversed: 12 cycles, energy −1346.0665 eV, root mean square force 0.705 eV/Å.

```
 k-point     2 :       0.0000   -0.5000    0.0000
  band No.  band energies     occupation
    283       2.1817      2.00000
    284       2.2211      2.00000
    285       2.2293      2.00000
    286       2.8764      0.00000
    287       2.9227      0.00000
    288       2.9727      0.00000
    289       3.6205      0.00000
    290       3.6731      0.00000
    291       3.7492      0.00000
    292       3.7739      0.00000
    293       3.7934      0.00000
    294       3.9294      0.00000
```

Pattern 2, forward: 12 cycles, energy −1346.0719 eV, root mean square force 0.720 eV/Å.

```
 k-point     2 :       0.0000   -0.5000    0.0000
  band No.  band energies     occupation
    283       2.1308      2.00000
    284       2.1375      2.00000
    285       2.2930      2.00000
    286       2.8021      0.00000
    287       2.8170      0.00000
    288       3.0447      0.00000
    289       3.5936      0.00000
    290       3.6542      0.00000
    291       3.6977      0.00000
    292       3.8072      0.00000
    293       3.8166      0.00000
    294       3.8865      0.00000
```

Pattern 2, reversed: 12 cycles, energy −1346.0388 eV, root mean square force 0.668 eV/Å.

```
 k-point     2 :       0.0000   -0.5000    0.0000
  band No.  band energies     occupation
    283       2.1958      2.00000
    284       2.2165      2.00000
    285       2.3249      2.00000
    286       2.8535      0.00000
    287       2.9322      0.00000
    288       2.9883      0.00000
    289       3.5748      0.00000
    290       3.6643      0.00000
    291       3.7682      0.00000
    292       3.8121      0.00000
    293       3.8622      0.00000
    294       3.9118      0.00000
```

Pattern 3, forward: 12 cycles, energy −1346.0849 eV, root mean square force 0.640 eV/Å.

```
 k-point     2 :       0.0000   -0.5000    0.0000
  band No.  band energies     occupation
    283       2.1349      2.00000
    284       2.2387      2.00000
    285       2.2693      2.00000
    286       2.8299      0.00000
    287       2.9522      0.00000
    288       3.0008      0.00000
    289       3.6281      0.00000
    290       3.7456      0.00000
    291       3.7770      0.00000
    292       3.8096      0.00000
    293       3.9186      0.00000
    294       3.9288      0.00000
```

Pattern 3, reversed: 12 cycles, energy −1346.1461 eV, root mean square force 0.708 eV/Å.

```
 k-point     2 :       0.0000   -0.5000    0.0000
  band No.  band energies     occupation
    283       2.1236      2.00000
    284       2.1432      2.00000
    285       2.2841      2.00000
    286       2.8075      0.00000
    287       2.8837      0.00000
    288       2.9156      0.00000
    289       3.4826      0.00000
    290       3.6290      0.00000
    291       3.7108      0.00000
    292       3.7578      0.00000
    293       3.7917      0.00000
    294       3.8162      0.00000
```

| Pattern | Separation, forward (eV) | Reversed (eV) | Their mean (eV) | Less that at rest (meV) | Valence edge's shift (meV) | Conduction edge's shift (meV) |
| --- | --- | --- | --- | --- | --- | --- |
| 1 | 0.6201 | 0.7229 | 0.6715 | −28.6 | +3.6 | −25.0 |
| 2 | 0.7360 | 0.6949 | 0.7154 | +15.3 | −18.8 | −3.4 |
| 3 | 0.7592 | 0.6869 | 0.7230 | +23.0 | −26.8 | −3.8 |

The mean shift of the gap is +3.2 meV, with a standard error of 16.1 meV over the 3 patterns.

#### Main supercell at 600 K

Pattern 1, forward: 12 cycles, energy −1342.5165 eV, root mean square force 0.827 eV/Å.

```
 k-point     2 :       0.0000   -0.5000    0.0000
  band No.  band energies     occupation
    283       2.1672      2.00000
    284       2.2525      2.00000
    285       2.3658      2.00000
    286       2.8084      0.00000
    287       2.9377      0.00000
    288       3.0648      0.00000
    289       3.4550      0.00000
    290       3.6066      0.00000
    291       3.6733      0.00000
    292       3.7688      0.00000
    293       3.8637      0.00000
    294       3.8908      0.00000
```

Pattern 1, reversed: 12 cycles, energy −1342.5237 eV, root mean square force 0.903 eV/Å.

```
 k-point     2 :       0.0000   -0.5000    0.0000
  band No.  band energies     occupation
    283       2.2840      2.00000
    284       2.3155      2.00000
    285       2.3574      2.00000
    286       2.8526      0.00000
    287       2.9333      0.00000
    288       3.0044      0.00000
    289       3.5933      0.00000
    290       3.6823      0.00000
    291       3.7587      0.00000
    292       3.7759      0.00000
    293       3.8099      0.00000
    294       3.9696      0.00000
```

Pattern 2, forward: 12 cycles, energy −1342.5104 eV, root mean square force 0.931 eV/Å.

```
 k-point     2 :       0.0000   -0.5000    0.0000
  band No.  band energies     occupation
    283       2.1980      2.00000
    284       2.2403      2.00000
    285       2.4515      2.00000
    286       2.7531      2.00000
    287       2.7999      2.00000
    288       3.1067      0.00000
    289       3.5937      0.00000
    290       3.6830      0.00000
    291       3.6857      0.00000
    292       3.8148      0.00000
    293       3.8293      0.00000
    294       3.9378      0.00000
```

Pattern 2, reversed: 12 cycles, energy −1342.3296 eV, root mean square force 0.872 eV/Å.

```
 k-point     2 :       0.0000   -0.5000    0.0000
  band No.  band energies     occupation
    283       2.2540      2.00000
    284       2.2940      2.00000
    285       2.3840      2.00000
    286       2.7965      0.00000
    287       2.9469      0.00000
    288       3.0049      0.00000
    289       3.5233      0.00000
    290       3.6715      0.00000
    291       3.7710      0.00000
    292       3.8102      0.00000
    293       3.8996      0.00000
    294       4.0182      0.00000
```

Pattern 3, forward: 12 cycles, energy −1342.5396 eV, root mean square force 0.829 eV/Å.

```
 k-point     2 :       0.0000   -0.5000    0.0000
  band No.  band energies     occupation
    283       2.2029      2.00000
    284       2.2826      2.00000
    285       2.3551      2.00000
    286       2.7939      0.00000
    287       2.9568      0.00000
    288       3.0067      0.00000
    289       3.6399      0.00000
    290       3.7641      0.00000
    291       3.8068      0.00000
    292       3.8326      0.00000
    293       3.9710      0.00000
    294       3.9820      0.00000
```

Pattern 3, reversed: 12 cycles, energy −1342.7181 eV, root mean square force 0.895 eV/Å.

```
 k-point     2 :       0.0000   -0.5000    0.0000
  band No.  band energies     occupation
    283       2.1796      2.00000
    284       2.2278      2.00000
    285       2.3454      2.00000
    286       2.7877      0.00000
    287       2.8503      0.00000
    288       2.8751      0.00000
    289       3.4343      0.00000
    290       3.6265      0.00000
    291       3.7262      0.00000
    292       3.7617      0.00000
    293       3.8008      0.00000
    294       3.8491      0.00000
```

| Pattern | Separation, forward (eV) | Reversed (eV) | Their mean (eV) | Less that at rest (meV) | Valence edge's shift (meV) | Conduction edge's shift (meV) |
| --- | --- | --- | --- | --- | --- | --- |
| 1 | 0.5938 | 0.7077 | 0.6508 | −49.3 | +8.5 | −40.8 |
| 2 | 0.7518 | 0.6813 | 0.7165 | +16.5 | −23.7 | −7.3 |
| 3 | 0.7829 | 0.6927 | 0.7378 | +37.7 | −46.6 | −9.0 |

The mean shift of the gap is +1.6 meV, with a standard error of 26.2 meV over the 3 patterns.

### The small supercell, of 45 atoms

At rest its 288 electrons fill 144 bands. VASP's settings, its cycles and its levels round the gap were:

```
ENCUT = 500
EDIFF = 1.35e-05
NBANDS = 185
ISMEAR = 0
SIGMA = 0.02
METAGGA = R2SCAN
LUSE_VDW = True
BPARAM = 11.95
CPARAM = 0.0093
ISYM = -1
```

```
       N       E                     dE             d eps       ncg     rms          rms(c)
DAV:   1    -0.682273964319E+03   -0.68227E+03   -0.12215E+01   930   0.100E+01    0.564E+00
DAV:   2    -0.681817667377E+03    0.45630E+00   -0.88198E-01  1050   0.350E+00    0.350E+00
DAV:   3    -0.681821380824E+03   -0.37134E-02   -0.37680E-01  1080   0.147E+00    0.149E+00
DAV:   4    -0.681824062154E+03   -0.26813E-02   -0.43484E-02  1140   0.739E-01    0.268E-01
DAV:   5    -0.681823184884E+03    0.87727E-03   -0.85487E-03  1125   0.261E-01    0.117E-01
DAV:   6    -0.681823067147E+03    0.11774E-03   -0.17955E-03  1095   0.127E-01    0.486E-02
DAV:   7    -0.681823048907E+03    0.18240E-04   -0.26894E-04  1050   0.463E-02    0.216E-02
DAV:   8    -0.681823058738E+03   -0.98317E-05   -0.56022E-05   975   0.276E-02    0.829E-03
DAV:   9    -0.681823066695E+03   -0.79565E-05   -0.15508E-05   630   0.134E-02    0.533E-03
DAV:  10    -0.681823069646E+03   -0.29510E-05   -0.93078E-06   645   0.110E-02    0.230E-03
DAV:  11    -0.681823065336E+03    0.43097E-05   -0.64097E-06   585   0.962E-03    0.143E-03
DAV:  12    -0.681823063647E+03    0.16895E-05   -0.32991E-06   570   0.734E-03
   1 F= -.68182306E+03 E0= -.68182306E+03  d E =-.677702E-20
```

```
 k-point     2 :       0.0000   -0.5000    0.0000
  band No.  band energies     occupation
    139       2.0484      2.00000
    140       2.1018      2.00000
    141       2.1751      2.00000
    142       2.9125      0.00000
    143       2.9512      0.00000
    144       2.9781      0.00000
    145       3.5670      0.00000
    146       3.6272      0.00000
    147       3.7054      0.00000
    148       3.7288      0.00000
    149       3.7717      0.00000
    150       3.7945      0.00000
```

In the supercell's zone the valence edge lies at (0, −0.5, 0), and the conduction edge at (0, −0.5, 0). The gap at rest is 3.5670 − 2.9781 = 0.5889 eV, the energy is −681.8231 eV, and the root mean square force 0.112 eV/Å.

Vibrations mix levels that are closer than a phonon's energy, which here reaches 130 meV. So each edge is followed as the mean of a group of levels, cut off at the widest spacing that starts within 100 meV of the edge and ends beyond 35 meV. That is the mean of 3 levels within 0.066 eV for the valence edge, at 2.9473 eV, and the mean of 2 levels within 0.060 eV for the conduction edge, at 3.5971 eV. Their separation at rest is 0.6498 eV, and its change is taken as the gap's shift.

#### Small supercell at 300 K

Pattern 1, forward: 12 cycles, energy −679.7402 eV, root mean square force 0.672 eV/Å.

```
 k-point     2 :       0.0000   -0.5000    0.0000
  band No.  band energies     occupation
    139       2.2444      2.00000
    140       2.3364      2.00000
    141       2.3762      2.00000
    142       2.6499      2.00000
    143       2.7550      0.01391
    144       2.9861      0.00000
    145       3.5462      0.00000
    146       3.7224      0.00000
    147       3.7718      0.00000
    148       3.8638      0.00000
    149       3.8967      0.00000
    150       4.0116      0.00000
```

Pattern 1, reversed: 12 cycles, energy −679.6506 eV, root mean square force 0.742 eV/Å.

```
 k-point     2 :       0.0000   -0.5000    0.0000
  band No.  band energies     occupation
    139       2.1565      2.00000
    140       2.2262      2.00000
    141       2.3547      2.00000
    142       2.7528      0.00000
    143       3.0010      0.00000
    144       3.1761      0.00000
    145       3.4793      0.00000
    146       3.6208      0.00000
    147       3.6583      0.00000
    148       3.8273      0.00000
    149       3.8717      0.00000
    150       3.9840      0.00000
```

Pattern 2, forward: 12 cycles, energy −679.5710 eV, root mean square force 0.706 eV/Å.

```
 k-point     2 :       0.0000   -0.5000    0.0000
  band No.  band energies     occupation
    139       2.1882      2.00000
    140       2.2563      2.00000
    141       2.3330      2.00000
    142       2.7083      0.00000
    143       2.8009      0.00000
    144       2.8366      0.00000
    145       3.4638      0.00000
    146       3.6440      0.00000
    147       3.7091      0.00000
    148       3.8390      0.00000
    149       3.8997      0.00000
    150       3.9772      0.00000
```

Pattern 2, reversed: 12 cycles, energy −679.7663 eV, root mean square force 0.657 eV/Å.

```
 k-point     2 :       0.0000   -0.5000    0.0000
  band No.  band energies     occupation
    139       2.2312      2.00000
    140       2.3823      2.00000
    141       2.5312      1.62194
    142       2.9047      0.00000
    143       2.9645      0.00000
    144       2.9880      0.00000
    145       3.6116      0.00000
    146       3.6567      0.00000
    147       3.8521      0.00000
    148       3.8572      0.00000
    149       3.9049      0.00000
    150       3.9724      0.00000
```

| Pattern | Separation, forward (eV) | Reversed (eV) | Their mean (eV) | Less that at rest (meV) | Valence edge's shift (meV) | Conduction edge's shift (meV) |
| --- | --- | --- | --- | --- | --- | --- |
| 1 | 0.8373 | 0.5734 | 0.7054 | +55.5 | −60.4 | −4.9 |
| 2 | 0.7720 | 0.6817 | 0.7269 | +77.0 | −80.1 | −3.1 |

The mean shift of the gap is +66.3 meV, with a standard error of 10.8 meV over the 2 patterns.

### Wider groups of levels

Displacements also make the edge's levels repel those a little further out. That narrows the gap in the real crystal too, but a supercell holds only a few of those levels, and one that happens to lie close can push far too hard. In a flat band the outermost level is also just that of the site which the displacements favour most. The mean of a wider group, cut off at the widest spacing between 0.15 and 0.35 eV from the edge, has none of these effects among its own levels, real or not, though it keeps those with deeper ones, and may take in other bands that move differently. Its difference from the edge's own shift is counted as an error. In the main supercell the wide groups have 3 and 6 of the valence and conduction levels, whose means lie 0.8041 eV apart at rest. In the small supercell the wide groups have 3 and 6 of the valence and conduction levels, whose means lie 0.7518 eV apart at rest.

| Supercell | T (K) | Pattern | Separation, forward (eV) | Reversed (eV) | Their mean less that at rest (meV) |
| --- | --- | --- | --- | --- | --- |
| Main | 0 | 1 | 0.7840 | 0.8150 | −4.6 |
| Main | 0 | 2 | 0.8265 | 0.8046 | +11.5 |
| Main | 0 | 3 | 0.8248 | 0.7993 | +8.0 |
| Main | 300 | 1 | 0.7768 | 0.8326 | +0.7 |
| Main | 300 | 2 | 0.8547 | 0.8409 | +43.7 |
| Main | 300 | 3 | 0.8737 | 0.8291 | +47.3 |
| Main | 600 | 1 | 0.7727 | 0.8349 | −0.3 |
| Main | 600 | 2 | 0.8708 | 0.8662 | +64.4 |
| Main | 600 | 3 | 0.9136 | 0.8621 | +83.8 |
| Small | 300 | 1 | 1.0051 | 0.7636 | +132.5 |
| Small | 300 | 2 | 0.9735 | 0.8567 | +163.3 |

### The amplitudes against DFT's forces

The displaced supercells also test the amplitudes. DFT's forces F do the work W = −F·u against the displacements u, which for harmonic motion is twice the energy E above rest. So 2E − W/2 is the quadratic part of DFT's energy, which should equal the potential's harmonic energy, and W/2 − E is the quartic part.

| T (K) | Pattern | Potential's harmonic energy (eV) | E, mean of the pair (eV) | W, mean of the pair (eV) | Quadratic part (eV) | Quartic part (eV) |
| --- | --- | --- | --- | --- | --- | --- |
| 0 | 1 | 1.824 | 1.889 | 3.795 | 1.881 | 0.008 |
| 0 | 2 | 1.824 | 1.902 | 3.843 | 1.882 | 0.020 |
| 0 | 3 | 1.824 | 1.901 | 3.808 | 1.899 | 0.003 |
| 300 | 1 | 3.929 | 4.178 | 8.465 | 4.124 | 0.054 |
| 300 | 2 | 3.929 | 4.219 | 8.605 | 4.136 | 0.083 |
| 300 | 3 | 3.929 | 4.159 | 8.354 | 4.141 | 0.018 |
| 600 | 1 | 7.163 | 7.754 | 15.903 | 7.557 | 0.197 |
| 600 | 2 | 7.163 | 7.854 | 16.242 | 7.588 | 0.267 |
| 600 | 3 | 7.163 | 7.646 | 15.429 | 7.576 | 0.069 |

The mean work over twice the potential's mean harmonic energy is r = 1.046 at 0 K, r = 1.078 at 300 K and r = 1.107 at 600 K. A ratio above 1, from either part, means that DFT's own amplitudes would be smaller. Their squares, and with them the shift, go as 1/√r at 0 K and nearer to 1/r when warm.

### Polar waves longer than the supercell

A periodic supercell holds no wave longer than itself, and so misses the long-range field of those longitudinal optical phonons, which binds a free electron and a free hole. That part is added by Fröhlich's model, to lowest order, over a sphere of wave vectors with the volume of the supercell's zone. Its radius is q = (6π²/2339)^(1/3) = 0.2936 Å⁻¹. A phonon of energy ħω and strength s moves an edge of mass m into the gap by s (e²k/π) [(n + 1) arctan(q/k) + (n/2) ln|(q − k)/(q + k)|], where k = √(2mω/ħ), n is its Bose occupation and e² = 14.400 eV Å. The second term, for absorption, works against the first, so this part need not grow on warming. Its singularity at q = k is rounded off over a tenth of k.

The phonons and strengths are the poles of the inverse of the direction-averaged permittivity, from this structure's Born charges, modes at Γ and electronic permittivity, ε∞ = 6.777. Those three are taken from the calculation of the permittivity and Born charges, by perturbation theory and finite displacements. The strengths add up to 0.0623, which is 1/ε∞ less the inverse of the static permittivity. The bands' curvatures are second differences of VASP's r²SCAN levels in the relaxed structure, at each edge and 0.05 Å⁻¹ to either side of it:

| Inverse mass (1/mₑ) | Along x | Along y | Along z |
| --- | --- | --- | --- |
| Holes | 0.021 | 6.772 | 0.031 |
| Electrons | 0.252 | 4.021 | 0.388 |

The masses are the inverses of these, and are capped at 50 electron masses. An inverse mass under 0.1 means that the level moves by under 1 meV over that step, or the wrong way, so it shows little more than that the band is flat there. The formula is averaged over 400 directions d, along each of which the inverse mass is the sum of d²/m over x, y and z.

| Phonon (meV) | Strength s | Hole at 0 K (meV) | Electron at 0 K (meV) | Hole at 300 K (meV) | Electron at 300 K (meV) | Hole at 600 K (meV) | Electron at 600 K (meV) |
| --- | --- | --- | --- | --- | --- | --- | --- |
| 5.27 | 0.0004 | 0.1 | 0.1 | 0.5 | 0.5 | 0.8 | 0.9 |
| 8.24 | 0.0004 | 0.1 | 0.1 | 0.4 | 0.4 | 0.6 | 0.8 |
| 8.38 | 0.0004 | 0.1 | 0.1 | 0.3 | 0.4 | 0.5 | 0.7 |
| 8.75 | 0.0003 | 0.1 | 0.1 | 0.2 | 0.3 | 0.4 | 0.5 |
| 9.78 | 0.0005 | 0.2 | 0.2 | 0.4 | 0.5 | 0.7 | 0.9 |
| 10.19 | 0.0064 | 2.4 | 2.1 | 4.8 | 5.8 | 7.7 | 10.2 |
| 11.32 | 0.0002 | 0.1 | 0.1 | 0.2 | 0.2 | 0.3 | 0.3 |
| 11.46 | 0.0001 | 0.0 | 0.0 | 0.1 | 0.1 | 0.1 | 0.2 |
| 11.78 | 0.0003 | 0.1 | 0.1 | 0.2 | 0.3 | 0.3 | 0.4 |
| 13.28 | 0.0001 | 0.0 | 0.0 | 0.1 | 0.1 | 0.1 | 0.2 |
| 13.47 | 0.0057 | 2.3 | 2.1 | 3.8 | 4.6 | 5.8 | 7.8 |
| 14.26 | 0.0003 | 0.1 | 0.1 | 0.2 | 0.2 | 0.3 | 0.3 |
| 15.28 | 0.0001 | 0.0 | 0.0 | 0.1 | 0.1 | 0.1 | 0.1 |
| 17.29 | 0.0002 | 0.1 | 0.1 | 0.1 | 0.2 | 0.2 | 0.3 |
| 19.37 | 0.0002 | 0.1 | 0.1 | 0.1 | 0.1 | 0.2 | 0.2 |
| 19.69 | 0.0003 | 0.1 | 0.1 | 0.2 | 0.2 | 0.2 | 0.3 |
| 21.89 | 0.0002 | 0.1 | 0.1 | 0.1 | 0.1 | 0.2 | 0.2 |
| 22.95 | 0.0004 | 0.2 | 0.2 | 0.3 | 0.3 | 0.4 | 0.5 |
| 22.97 | 0.0005 | 0.3 | 0.2 | 0.3 | 0.4 | 0.4 | 0.6 |
| 23.14 | 0.0002 | 0.1 | 0.1 | 0.1 | 0.1 | 0.2 | 0.2 |
| 23.73 | 0.0135 | 6.7 | 6.3 | 8.4 | 9.3 | 11.2 | 14.2 |
| 25.47 | 0.0009 | 0.5 | 0.4 | 0.6 | 0.6 | 0.8 | 1.0 |
| 25.57 | 0.0004 | 0.2 | 0.2 | 0.2 | 0.3 | 0.3 | 0.4 |
| 25.96 | 0.0003 | 0.1 | 0.1 | 0.2 | 0.2 | 0.2 | 0.3 |
| 26.15 | 0.0014 | 0.7 | 0.7 | 0.8 | 0.9 | 1.1 | 1.4 |
| 26.44 | 0.0005 | 0.2 | 0.2 | 0.3 | 0.3 | 0.4 | 0.5 |
| 26.57 | 0.0028 | 1.4 | 1.3 | 1.7 | 1.9 | 2.2 | 2.8 |
| 28.71 | 0.0007 | 0.3 | 0.3 | 0.4 | 0.4 | 0.5 | 0.6 |
| 28.78 | 0.0007 | 0.4 | 0.3 | 0.4 | 0.5 | 0.5 | 0.7 |
| 28.90 | 0.0002 | 0.1 | 0.1 | 0.1 | 0.1 | 0.1 | 0.2 |
| 29.35 | 0.0015 | 0.8 | 0.7 | 0.9 | 1.0 | 1.1 | 1.4 |
| 29.94 | 0.0013 | 0.7 | 0.7 | 0.8 | 0.9 | 1.0 | 1.2 |
| 30.92 | 0.0002 | 0.1 | 0.1 | 0.2 | 0.2 | 0.2 | 0.2 |
| 32.01 | 0.0012 | 0.7 | 0.6 | 0.8 | 0.8 | 0.9 | 1.1 |
| 32.22 | 0.0009 | 0.5 | 0.5 | 0.6 | 0.6 | 0.7 | 0.8 |
| 32.53 | 0.0018 | 1.0 | 0.9 | 1.1 | 1.2 | 1.4 | 1.7 |
| 42.95 | 0.0006 | 0.3 | 0.3 | 0.4 | 0.4 | 0.4 | 0.5 |
| 43.79 | 0.0004 | 0.2 | 0.2 | 0.2 | 0.2 | 0.3 | 0.3 |
| 45.21 | 0.0002 | 0.1 | 0.1 | 0.1 | 0.1 | 0.2 | 0.2 |
| 46.36 | 0.0089 | 5.4 | 5.3 | 5.8 | 5.9 | 6.6 | 7.4 |
| 50.41 | 0.0002 | 0.1 | 0.1 | 0.1 | 0.1 | 0.1 | 0.1 |
| 50.75 | 0.0003 | 0.2 | 0.2 | 0.2 | 0.2 | 0.2 | 0.3 |
| 58.87 | 0.0002 | 0.2 | 0.2 | 0.2 | 0.2 | 0.2 | 0.2 |
| 61.72 | 0.0014 | 0.9 | 0.9 | 0.9 | 0.9 | 1.0 | 1.1 |
| 61.86 | 0.0019 | 1.2 | 1.2 | 1.3 | 1.3 | 1.4 | 1.5 |
| 62.68 | 0.0016 | 1.1 | 1.1 | 1.1 | 1.1 | 1.2 | 1.3 |
| 63.44 | 0.0003 | 0.2 | 0.2 | 0.2 | 0.2 | 0.2 | 0.2 |
| 131.52 | 0.0003 | 0.2 | 0.2 | 0.2 | 0.2 | 0.2 | 0.2 |
| 132.70 | 0.0003 | 0.3 | 0.3 | 0.3 | 0.3 | 0.3 | 0.3 |
| 133.98 | 0.0004 | 0.3 | 0.3 | 0.3 | 0.3 | 0.3 | 0.3 |
| Sum | 0.0623 | 31.9 | 30.2 | 41.1 | 45.4 | 54.6 | 67.8 |

Both edges move into the gap, so its shift is minus their sum. A band isn't parabolic over the whole sphere, so the sum is repeated with every mass halved and doubled, and the larger change is its error bar.

| T (K) | Shift of the gap (meV) | With the masses halved | Doubled | Error bar |
| --- | --- | --- | --- | --- |
| 0 | −62.1 | −48.4 | −77.8 | 15.7 |
| 300 | −86.5 | −70.4 | −102.9 | 16.4 |
| 600 | −122.4 | −102.9 | −138.7 | 19.5 |

Fröhlich's coupling constant, the sum of s e²k/2ħω averaged over directions, is 2.02 for holes and 1.52 for electrons with these masses. The carriers' calculation uses its own bands' thermally averaged masses and one effective phonon, so its constants differ.

### Thermal expansion

The supercells keep the static lattice. In the calculation of compression and biaxial strain, VASP's relaxations under pressure changed this polymorph's gap by dE/d ln V = 0.83 eV. The calculation of thermal expansion and heat capacity works to first order in the phonons' Grüneisen tensors, in the structure search's learned potential, which isn't PET-MAD. It gave the volume's expansion coefficient, in 10⁻⁶/K, as 26.2 at 100 K, 31.2 at 200 K, 32.8 at 300 K, 33.4 at 400 K and 34.0 at 600 K. That is joined by straight lines from zero at 0 K and integrated. This leaves out the expansion by zero-point motion, and takes the cell to swell in the shape in which it shrinks under pressure.

| T (K) | ΔV/V | Shift of the gap (meV) |
| --- | --- | --- |
| 300 | 0.00738 | 0.83 eV × 0.00738 = +6.1 |
| 600 | 0.01743 | 0.83 eV × 0.01743 = +14.5 |

### Error bars and the sum

The sampling error is the standard error over the patterns. The error from the choice of levels is the difference from the wide groups' mean shifts, of +5.0 meV at 0 K, +30.6 meV at 300 K and +49.3 meV at 600 K. The error from the size is the difference between the two supercells' wide groups at 300 K, |+30.6 − (+147.9)| = 117.3 meV, or that difference's standard error of 21.5 meV if it is more. It includes the smaller supercell's sampling noise and its coarser sum over the electrons' wave vectors, and tests no direction in which the two are equally long. At another temperature it is multiplied by the ratio of the wide groups' shifts, capped at 2. The error from the amplitudes is the shift times |1/√r − 1| at 0 K, and times |1/r − 1| above.

| T (K) | Sampling (meV) | Choice of levels (meV) | Supercell's size, by the wider groups (meV) | Amplitudes (meV) | In quadrature (meV) | DFT's restoring work over the harmonic one |
| --- | --- | --- | --- | --- | --- | --- |
| 0 | 4.8 | 10.9 | 19.1 | 0.1 | 22.5 | 1.05 |
| 300 | 16.1 | 27.3 | 117.3 | 0.2 | 121.6 | 1.08 |
| 600 | 26.2 | 47.7 | 189.3 | 0.2 | 197.0 | 1.11 |

The parts add up as follows, and their bars in quadrature.

| T (K) | In the supercell (meV) | By longer polar waves (meV) | By expansion (meV) | In all (meV) |
| --- | --- | --- | --- | --- |
| 0 | −6 ± 22 | −62 ± 16 | 0 | −68 ± 27 |
| 300 | +3 ± 122 | −87 ± 16 | +6 | −78 ± 123 |
| 600 | +2 ± 197 | −122 ± 19 | +14 | −106 ± 198 |

Between 300 and 600 K the slope is (−106 − (−78))/300 = −0.093 meV/K. The patterns' own slopes in the supercell are −0.069, +0.004 and +0.049 meV/K, with a standard error of 0.034. The errors from the levels, the size and the amplitudes change between those temperatures by 0.068, 0.240 and 0.000 meV/K, and all four in quadrature give ±0.252 meV/K.

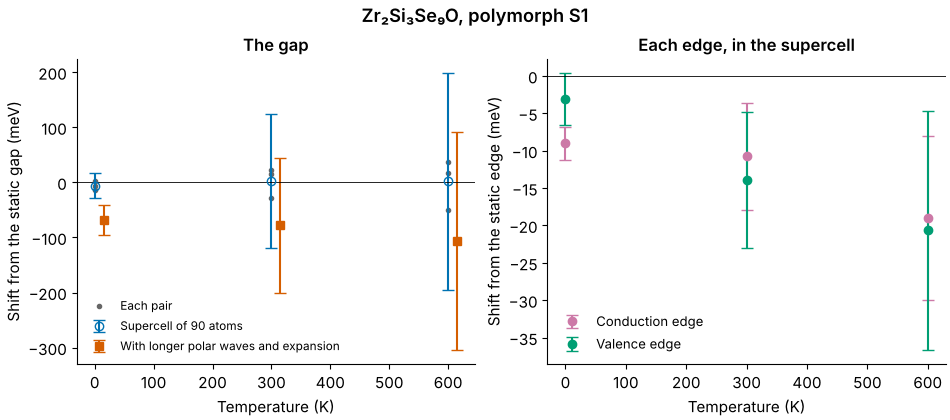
The gap's shift from its value with the atoms at rest, with its error bars (left), and each edge's shift in the main supercell, with its standard error (right). Points of one temperature are set a little apart.

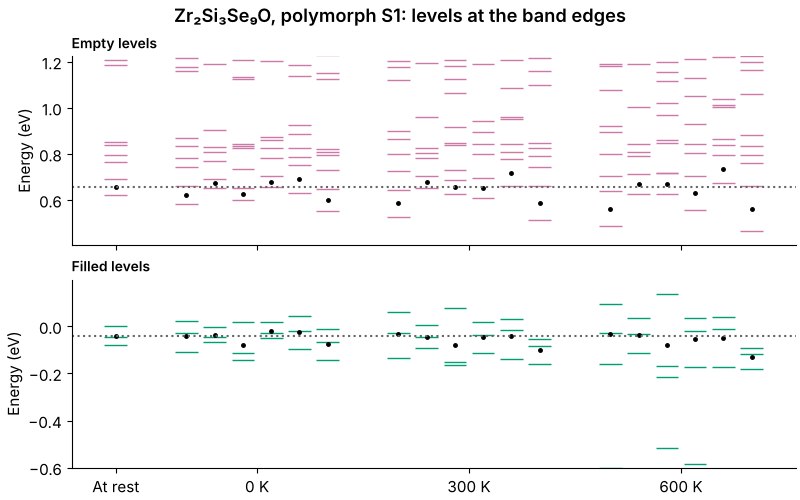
The levels at each band edge's wave vector in the main supercell, at rest and in each displaced arrangement that is used, measured from the highest filled level at rest. Black dots are the means that stand for the edges, and the dotted lines are those at rest.

### Limits

No bar covers the functional's error in the coupling, or the error of the expansion's part. Self-trapping and spin–orbit coupling are left out. Each edge is followed at one wave vector, and another may pass it.

The longer polar waves' part is for a free electron and a free hole, and would be smaller for a bound pair. Its bar is from halving and doubling the masses.

The expansion by zero-point motion is left out.

### Wall time and hardware

Phonons by finite displacements in PET-MAD, supercells of 90 and 45 atoms: 122 s of wall time on 16 virtual x86-64 CPUs (AMD EPYC), loading included
VASP, r²SCAN+rVV10, self-consistent supercell of 90 atoms: 5 min of wall time in one run, on 60 virtual x86-64 CPUs of shared hosts
VASP, r²SCAN+rVV10, self-consistent supercell of 90 atoms: a median of 18 min of wall time each (10 to 32 over 18 runs, to the nearest minute), on 16 virtual x86-64 CPUs of shared hosts
VASP, r²SCAN+rVV10, self-consistent supercell of 45 atoms: a median of 2 min of wall time each (1 to 4 over 5 runs, to the nearest minute), on 60 virtual x86-64 CPUs of shared hosts
